# Local structure and the atoms' vibrations: AgB3PbF12, polymorph S1

The nominal charges in AgB3PbF12 are Ag +1, B +3, Pb +2 and F -1.

The phonons here are calculated in the learned interatomic potential that was used for the structure search.

Total scattering and X-ray absorption fine structure see distances between atoms, blurred by vibration. Neighbours tend to move together, so the blur is less than their separate motions would give. For two atoms joined by the unit vector d, the mean square relative displacement is σ² = d·U₁·d + d·U₂·d − 2⟨(d·u₁)(d·u₂)⟩, where U is an atom's own mean square displacement and the last term is summed over all the phonons with their phases.

## Polymorph S1

The phonons are the learned potential's, from a supercell of 3400 atoms and a mesh of 10×8×8 wave vectors. Distances are those of its static structure, with no thermal expansion.

### Near contacts

Each row is a set of contacts that symmetry makes equal, in the first shell of its two elements. Two elements are listed if their shortest distance is within 1.25 times the larger of their nearest-neighbour distances. A shell ends at the widest gap in their distances that begins within 1.35 times the shortest. σ² is in Å². The last column is the share of the two atoms' separate motion at 300 K that their moving together removes.

| Pair | Length (Å) | In the primitive cell | σ² at 20 K | σ² at 100 K | σ² at 200 K | σ² at 300 K | σ² at 450 K | σ² at 600 K | Correlation |
| --- | --- | --- | --- | --- | --- | --- | --- | --- | --- |
| B–F | 1.386 | 2 | 0.0024 | 0.0024 | 0.0024 | 0.0025 | 0.0027 | 0.0030 | 93% |
| B–F | 1.387 | 2 | 0.0024 | 0.0024 | 0.0024 | 0.0025 | 0.0027 | 0.0030 | 93% |
| B–F | 1.387 | 2 | 0.0024 | 0.0024 | 0.0024 | 0.0025 | 0.0027 | 0.0030 | 93% |
| B–F | 1.390 | 2 | 0.0024 | 0.0024 | 0.0024 | 0.0025 | 0.0027 | 0.0030 | 92% |
| B–F | 1.390 | 2 | 0.0024 | 0.0024 | 0.0024 | 0.0025 | 0.0027 | 0.0030 | 94% |
| B–F | 1.391 | 2 | 0.0024 | 0.0024 | 0.0024 | 0.0025 | 0.0027 | 0.0030 | 93% |
| B–F | 1.392 | 2 | 0.0024 | 0.0024 | 0.0024 | 0.0025 | 0.0027 | 0.0030 | 94% |
| B–F | 1.394 | 2 | 0.0024 | 0.0024 | 0.0025 | 0.0026 | 0.0028 | 0.0031 | 93% |
| B–F | 1.396 | 2 | 0.0024 | 0.0024 | 0.0025 | 0.0026 | 0.0028 | 0.0031 | 93% |
| B–F | 1.414 | 2 | 0.0026 | 0.0026 | 0.0026 | 0.0027 | 0.0029 | 0.0033 | 93% |
| B–F | 1.415 | 2 | 0.0026 | 0.0026 | 0.0026 | 0.0027 | 0.0030 | 0.0033 | 92% |
| B–F | 1.415 | 2 | 0.0026 | 0.0026 | 0.0026 | 0.0027 | 0.0030 | 0.0033 | 93% |
| Ag–F | 2.380 | 2 | 0.0045 | 0.0056 | 0.0085 | 0.0118 | 0.0171 | 0.0224 | 80% |
| Ag–F | 2.414 | 2 | 0.0048 | 0.0066 | 0.0105 | 0.0148 | 0.0216 | 0.0285 | 83% |
| Ag–F | 2.414 | 2 | 0.0047 | 0.0069 | 0.0113 | 0.0161 | 0.0235 | 0.0310 | 82% |
| Ag–F | 2.504 | 2 | 0.0057 | 0.0098 | 0.0171 | 0.0247 | 0.0365 | 0.0483 | 72% |
| Ag–F | 2.508 | 2 | 0.0056 | 0.0101 | 0.0178 | 0.0258 | 0.0381 | 0.0505 | 69% |
| Ag–F | 2.549 | 2 | 0.0059 | 0.0107 | 0.0189 | 0.0275 | 0.0406 | 0.0538 | 59% |
| Pb–F | 2.519 | 2 | 0.0039 | 0.0053 | 0.0083 | 0.0117 | 0.0170 | 0.0223 | 68% |
| Pb–F | 2.526 | 2 | 0.0040 | 0.0053 | 0.0084 | 0.0119 | 0.0172 | 0.0227 | 66% |
| Pb–F | 2.535 | 2 | 0.0040 | 0.0054 | 0.0086 | 0.0121 | 0.0176 | 0.0232 | 66% |
| Pb–F | 2.560 | 2 | 0.0040 | 0.0062 | 0.0103 | 0.0147 | 0.0215 | 0.0283 | 57% |
| Pb–F | 2.560 | 2 | 0.0040 | 0.0059 | 0.0098 | 0.0139 | 0.0203 | 0.0268 | 57% |
| Pb–F | 2.603 | 2 | 0.0044 | 0.0070 | 0.0118 | 0.0169 | 0.0248 | 0.0328 | 52% |
| Pb–F | 2.644 | 2 | 0.0051 | 0.0092 | 0.0162 | 0.0236 | 0.0348 | 0.0461 | 47% |
| Pb–F | 2.653 | 2 | 0.0051 | 0.0090 | 0.0159 | 0.0230 | 0.0340 | 0.0450 | 43% |
| Pb–F | 2.708 | 2 | 0.0058 | 0.0111 | 0.0199 | 0.0291 | 0.0431 | 0.0572 | 36% |

Where a shell is narrow, a measurement sees its thermal σ² and the static variance of its lengths added together. By kind, and split at any gap of over 0.2 Å, these are:

| Pair | Contacts in the primitive cell | Mean length (Å) | Static variance (Å²) | Thermal σ² at 20 K (Å²) | At 300 K | Range of lengths (Å) | Range of σ² at 300 K |
| --- | --- | --- | --- | --- | --- | --- | --- |
| B–F | 24 | 1.396 | 0.0001 | 0.0024 | 0.0025 | 1.386 to 1.415 | 0.0025 to 0.0027 |
| Ag–F | 12 | 2.461 | 0.0038 | 0.0052 | 0.0201 | 2.380 to 2.549 | 0.0118 to 0.0275 |
| Pb–F | 18 | 2.590 | 0.0039 | 0.0045 | 0.0174 | 2.519 to 2.708 | 0.0117 to 0.0291 |

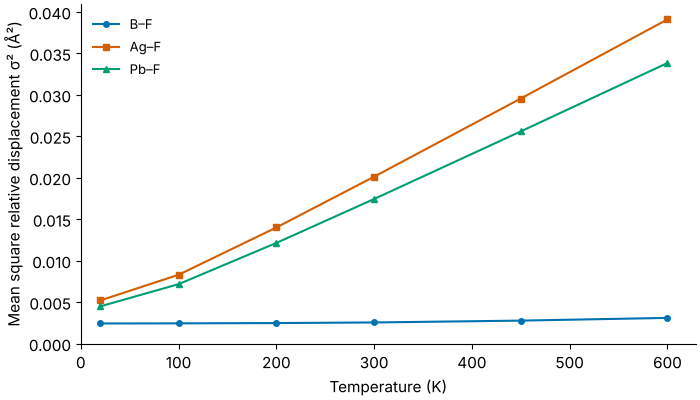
The mean σ² of each kind of near contact in S1. A stiff bond has a small value that rises slowly.

### Pair distribution

Every pair within 13.5 Å adds a Gaussian of variance σ² at its distance. With ρᵢⱼ(r) the pairs of two elements per Å and per atom, each counted from both of its atoms, ρ the atoms per Å³ and w an element's weight, G(r) = Σ wᵢ·wⱼ·ρᵢⱼ(r)/(⟨w⟩²·r) − 4πr·ρ. Here ρ = 1/12.992. For X-rays w is taken as the atomic number, and for neutrons it is the natural element's scattering length in pymatgen's table. At 300 K, in 1/Å²:

| r (Å) | X-rays | neutrons |
| --- | --- | --- |
| 1.20 | −1.16 | −1.16 |
| 1.30 | −0.96 | 0.03 |
| 1.40 | 0.24 | 5.51 |
| 1.50 | −1.25 | −0.59 |
| 1.60 | −1.55 | −1.54 |
| 1.70 | −1.64 | −1.64 |
| 1.80 | −1.74 | −1.74 |
| 1.90 | −1.84 | −1.84 |
| 2.00 | −1.92 | −1.93 |
| 2.10 | −1.91 | −1.88 |
| 2.20 | −0.70 | 0.66 |
| 2.30 | 1.27 | 3.72 |
| 2.40 | 1.39 | 0.25 |
| 2.50 | 2.69 | 0.22 |
| 2.60 | 2.37 | 0.22 |
| 2.70 | 0.65 | −0.27 |
| 2.80 | −0.64 | −0.49 |
| 2.90 | −1.08 | −0.39 |
| 3.00 | −1.02 | −0.27 |
| 3.10 | −0.87 | −0.26 |
| 3.20 | −0.94 | −0.35 |
| 3.30 | −1.28 | −0.49 |
| 3.40 | −1.64 | −0.64 |
| 3.50 | −1.74 | −0.68 |
| 3.60 | −1.42 | −0.49 |
| 3.70 | −0.85 | −0.14 |
| 3.80 | −0.40 | 0.16 |
| 3.90 | −0.33 | 0.22 |
| 4.00 | −0.50 | 0.16 |
| 4.10 | −0.55 | 0.22 |
| 4.20 | −0.49 | 0.38 |
| 4.30 | −0.33 | 0.58 |
| 4.40 | 0.09 | 0.90 |
| 4.50 | 0.76 | 1.29 |
| 4.60 | 1.28 | 1.58 |
| 4.70 | 1.40 | 1.65 |
| 4.80 | 1.21 | 1.51 |
| 4.90 | 0.93 | 1.17 |
| 5.00 | 0.60 | 0.62 |
| 5.10 | 0.21 | −0.05 |
| 5.20 | −0.13 | −0.63 |
| 5.30 | −0.35 | −0.95 |
| 5.40 | −0.47 | −0.99 |
| 5.50 | −0.59 | −0.89 |
| 5.60 | −0.78 | −0.77 |
| 5.70 | −0.99 | −0.71 |
| 5.80 | −0.86 | −0.75 |
| 5.90 | 0.27 | −0.81 |
| 6.00 | 2.36 | −0.80 |
| 6.10 | 3.69 | −0.76 |
| 6.20 | 2.73 | −0.79 |
| 6.30 | 0.48 | −0.88 |
| 6.40 | −0.95 | −0.89 |
| 6.50 | −0.95 | −0.69 |
| 6.60 | −0.11 | −0.23 |
| 6.70 | 0.90 | 0.40 |
| 6.80 | 1.70 | 0.98 |
| 6.90 | 2.12 | 1.33 |
| 7.00 | 2.21 | 1.42 |
| 7.10 | 2.05 | 1.33 |
| 7.20 | 1.59 | 1.09 |
| 7.30 | 0.81 | 0.70 |
| 7.40 | −0.19 | 0.17 |
| 7.50 | −1.15 | −0.36 |
| 7.60 | −1.85 | −0.68 |
| 7.70 | −2.26 | −0.69 |
| 7.80 | −2.51 | −0.47 |
| 7.90 | −2.72 | −0.26 |
| 8.00 | −2.81 | −0.18 |

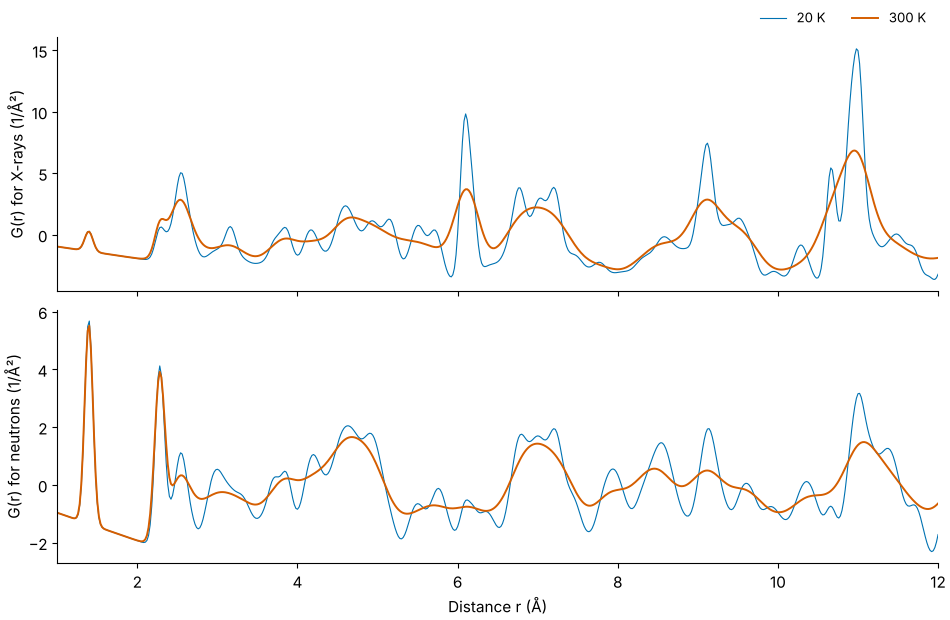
The reduced pair distribution function of S1 at 20 and 300 K, weighted for X-rays and for neutrons. The peaks' widths come from harmonic vibration alone, with no instrument's blur.

### Kinetic energies and isotopes

An atom's kinetic energy K is half of its share of every mode's energy, and its mean force constant is its mass times its mean square angular frequency. K exceeds the classical 3kT/2 by an amount that, when hot, goes as the force constant over the mass, so among one element's sites the stiffest draws the heavy isotopes most. Modes too soft to count elsewhere are given their classical energy here. For a nominal isotope one unit heavier than the element's mean mass m, whether or not it has one, ln β = (K/kT − 3/2)/(m + 1), to first order in the mass. For the first site below at 300 K that is (90.931/25.852 − 1.5)/(10.81 + 1) = 170.82×10⁻³. Between two phases at equilibrium the difference of their 1000 ln β is the vibrational part of the fractionation, per thousand. In the heaviest elements the nucleus's size matters more.

| Element | Atoms | Nearest neighbour (Å) | K at 20 K (meV) | K at 300 K | K at 600 K | Force constant (N/m) | 1000 ln β at 300 K | At 600 K |
| --- | --- | --- | --- | --- | --- | --- | --- | --- |
| B | 2 | 1.387 | 85.908 | 90.931 | 109.964 | 614 | 170.82 | 53.07 |
| B | 2 | 1.387 | 85.866 | 90.944 | 109.984 | 614 | 170.86 | 53.11 |
| B | 2 | 1.386 | 85.820 | 90.879 | 109.930 | 613 | 170.65 | 53.02 |
| F | 2 | 1.415 | 32.513 | 50.987 | 84.366 | 215 | 23.62 | 6.59 |
| F | 2 | 1.414 | 32.486 | 50.959 | 84.355 | 214 | 23.56 | 6.57 |
| F | 2 | 1.415 | 32.231 | 50.867 | 84.303 | 213 | 23.38 | 6.53 |
| F | 2 | 1.391 | 33.045 | 51.483 | 84.741 | 228 | 24.57 | 6.95 |
| F | 2 | 1.390 | 32.945 | 51.484 | 84.745 | 229 | 24.58 | 6.95 |
| F | 2 | 1.392 | 32.795 | 51.406 | 84.694 | 227 | 24.43 | 6.90 |
| F | 2 | 1.396 | 31.963 | 51.098 | 84.518 | 221 | 23.83 | 6.73 |
| F | 2 | 1.394 | 31.950 | 51.144 | 84.555 | 223 | 23.92 | 6.77 |
| F | 2 | 1.386 | 32.359 | 51.420 | 84.736 | 229 | 24.45 | 6.94 |
| F | 2 | 1.390 | 32.213 | 51.318 | 84.664 | 226 | 24.25 | 6.87 |
| F | 2 | 1.387 | 32.278 | 51.419 | 84.736 | 229 | 24.45 | 6.94 |
| F | 2 | 1.387 | 32.287 | 51.367 | 84.703 | 228 | 24.35 | 6.91 |
| Ag | 2 | 2.380 | 7.305 | 39.422 | 77.883 | 56 | 0.23 | 0.06 |
| Pb | 2 | 2.519 | 6.994 | 39.317 | 77.834 | 93 | 0.10 | 0.03 |

## Limits

As a test, six supercells were drawn from the harmonic phonons' own distribution of displacements, with zero-point motion. This is the rms force that the harmonic constants miss in them, as a share of the whole, at the first of 100, 300 and 600 K where it passes 40%. The test's supercell is smaller than the phonons', and has harmonic constants of its own. A large share need not shift an element's mean frequency much.

| T (K) | All atoms of S1 | B | F | Ag | Pb |
| --- | --- | --- | --- | --- | --- |
| 300 | 48% | 31% | 56% | 59% | 37% |

The motion is harmonic, so the peaks are symmetric. These values have no error bar of their own. With the force constants interpolated between the supercell's own wave vectors, S1 has imaginary modes down to 0.23i THz, which are left out of any sum that meets them. At q = (−1/4, 0, 1/8) in the conventional cell's reciprocal axes, interpolation gives 0.23i THz, and a supercell that holds that wave vector gives 0.23 THz. So that mode is an artefact of the interpolation. In S1 48% of the rms force at 300 K isn't harmonic, so its values at that temperature and above are rough. No separate long-range electric term is added to the phonons, so the splitting of longitudinal from transverse optical modes is missing at Γ and rough near it. Neutrons are strongly absorbed by natural B, and that absorption is left out.
